# The statistical mechanics of K2TlAgHg2Sb6O18

The nominal charges in K2TlAgHg2Sb6O18 are K +1, Tl +1, Ag +1, Hg +1, Sb +5 and O -2. This works out the orderings within each of its polymorphs, which polymorph is lowest at each temperature, and whether it would split into other compounds. These energies come from a learned interatomic potential, not from DFT, and are for static structures at zero pressure. Heights are in meV per atom above the lowest state that the search found. A structure is given by its space group, its conventional cell in Å and degrees, and one atom of each site, with its Wyckoff position and fractional coordinates. Wave vectors and meshes refer to the primitive cell that was calculated, which isn't always the one printed. An atom's neighbours are those within 1.2 times the distance of its nearest, with each distance scaled by the two atoms' covalent radii, and any within the sum of those radii.

## Exchanges

The energy in eV to exchange two atoms and relax, from the cheapest to the dearest exchange tried:
In S1, in a cell of 60 atoms: K with Ag, 0.44 to 0.81; K with Sb, 6.41 to 9.85; K with Hg, 1.15 to 1.70; K with Tl, 0.05 to 0.19; Ag with Sb, 5.59 to 7.32; Ag with Hg, 0.00 to 0.24; Ag with Tl, 0.15 to 1.32; Sb with Hg, 5.08 to 7.13; Sb with Tl, 2.85 to 5.14; Hg with Tl, 0.33 to 1.39.
In S33, in a cell of 60 atoms: K with Ag, 0.34 to 0.53; K with Sb, 5.57 to 9.66; K with Hg, 0.28 to 2.17; K with Tl, 0.14 to 0.26; Ag with Sb, 5.72 to 6.83; Ag with Hg, -0.09 to 0.77; Ag with Tl, 0.02 to 0.69; Sb with Hg, 3.91 to 6.78; Sb with Tl, 2.62 to 4.36; Hg with Tl, 0.05 to 0.94.
In S57, in a cell of 60 atoms: K with Ag, 0.34 to 0.52; K with Sb, 6.05 to 8.35; K with Hg, 0.27 to 2.16; K with Tl, 0.11 to 0.26; Ag with Sb, 5.70 to 7.22; Ag with Hg, -0.09 to 0.75; Ag with Tl, -0.02 to 0.67; Sb with Hg, 3.78 to 7.25; Sb with Tl, 2.70 to 4.99; Hg with Tl, 0.06 to 0.95.
In S167, in a cell of 60 atoms: K with Ag, -0.08 to 0.32; K with Sb, 5.10 to 9.69; K with Hg, 0.07 to 2.14; K with Tl, 0.05 to 0.51; Ag with Sb, 5.80 to 7.08; Ag with Hg, 0.45 to 1.13; Ag with Tl, -0.02 to 0.31; Sb with Hg, 4.10 to 6.83; Sb with Tl, 3.46 to 4.59; Hg with Tl, -0.06 to 1.28.
In S172, in a cell of 60 atoms: K with Ag, 0.24 to 0.43; K with Sb, 5.44 to 9.62; K with Hg, 0.28 to 1.45; K with Tl, -0.12 to 0.21; Ag with Sb, 4.84 to 6.88; Ag with Hg, -0.25 to 0.32; Ag with Tl, 0.01 to 0.26; Sb with Hg, 4.78 to 6.97; Sb with Tl, 2.79 to 4.88; Hg with Tl, 0.90 to 1.17.
In S318, in a cell of 60 atoms: K with Ag, 0.17 to 0.48; K with Sb, 5.88 to 9.10; K with Hg, 0.18 to 2.41; K with Tl, 0.09 to 0.23; Ag with Sb, 5.45 to 7.40; Ag with Hg, -0.16 to 0.76; Ag with Tl, -0.04 to 0.42; Sb with Hg, 4.46 to 6.81; Sb with Tl, 3.91 to 4.54; Hg with Tl, 0.62 to 1.22.
In S340, in a cell of 60 atoms: K with Ag, 0.21 to 0.58; K with Sb, 6.10 to 9.75; K with Hg, 0.24 to 2.27; K with Tl, -0.11 to 0.04; Ag with Sb, 5.39 to 6.90; Ag with Hg, -0.17 to 0.86; Ag with Tl, -0.18 to 0.46; Sb with Hg, 4.07 to 6.53; Sb with Tl, 2.49 to 4.43; Hg with Tl, -0.14 to 1.39.
In S398, in a cell of 60 atoms: K with Ag, 0.17 to 0.95; K with Sb, 5.75 to 8.74; K with Hg, -0.32 to 2.34; K with Tl, 0.05 to 0.58; Ag with Sb, 5.82 to 6.68; Ag with Hg, 0.00 to 1.01; Ag with Tl, 0.04 to 0.42; Sb with Hg, 3.55 to 6.71; Sb with Tl, 3.37 to 4.62; Hg with Tl, 0.16 to 0.97.
In S432, in a cell of 60 atoms: K with Ag, 0.00 to 0.52; K with Sb, 5.97 to 8.83; K with Hg, 0.41 to 1.84; K with Tl, -0.23 to 0.27; Ag with Sb, 5.86 to 6.87; Ag with Hg, -0.11 to 0.73; Ag with Tl, 0.01 to 0.64; Sb with Hg, 3.69 to 7.21; Sb with Tl, 2.61 to 5.78; Hg with Tl, 0.15 to 1.50.
In S456, in a cell of 60 atoms: K with Ag, -0.05 to 0.41; K with Sb, 4.89 to 10.28; K with Hg, 0.10 to 1.73; K with Tl, 0.00 to 0.29; Ag with Sb, 5.48 to 6.99; Ag with Hg, -0.06 to 0.72; Ag with Tl, -0.11 to 0.34; Sb with Hg, 3.59 to 6.42; Sb with Tl, 2.84 to 4.98; Hg with Tl, -0.24 to 1.22.
In S477, in a cell of 60 atoms: K with Ag, 0.14 to 0.36; K with Sb, 6.62 to 10.62; K with Hg, 0.22 to 1.34; K with Tl, -0.16 to 0.05; Ag with Sb, 5.87 to 6.70; Ag with Hg, -0.39 to -0.12; Ag with Tl, 0.03 to 0.15; Sb with Hg, 3.39 to 6.39; Sb with Tl, 3.52 to 5.12; Hg with Tl, -0.11 to 1.27.
In S533, in a cell of 60 atoms: K with Ag, -0.02 to 0.85; K with Sb, 5.62 to 9.51; K with Hg, 0.01 to 1.43; K with Tl, -0.25 to 0.51; Ag with Sb, 5.66 to 6.21; Ag with Hg, 0.07 to 0.91; Ag with Tl, -0.13 to 0.22; Sb with Hg, 3.70 to 6.67; Sb with Tl, 2.93 to 4.65; Hg with Tl, 0.13 to 1.00.
In S2815, in a cell of 60 atoms: K with Ag, -0.02 to 0.06; K with Sb, -0.17 to 1.13; K with Hg, -0.77 to -0.37; K with Tl, -0.15 to -0.09; Ag with Sb, -0.40 to 0.31; Ag with Hg, -0.50 to -0.30; Ag with Tl, -0.07 to 0.09; Sb with Hg, -1.04 to 0.43; Sb with Tl, 0.54 to 0.60; Hg with Tl, -0.26 to 0.24.

## Framework F1

Framework F1 was taken from state S1. In its cell of 60 atoms, K, Ag, Hg and Tl share sites, which gives 207900 arrangements. With the shared sites taken as alike it has space group P1, and 1 symmetry operations map the cell on itself. 2855 distinct ones were relaxed. A lattice cluster expansion proposed most of them, by importance sampling, but every energy is the potential's own. In 1620 the atoms left the framework as they relaxed.

At 300 K, kT = 0.02585 eV. For F1, the 10 largest terms g exp(−ΔE/kT), with ΔE in eV for the cell of 60 atoms above its lowest ordering, and g the number of arrangements that an ordering stands for:
1 × exp(−0.0000/0.02585) = 1
1 × exp(−0.0006/0.02585) = 0.9771
4.926 × exp(−0.0529/0.02585) = 0.6375
21.15 × exp(−0.1098/0.02585) = 0.3025
1 × exp(−0.0385/0.02585) = 0.2254
1 × exp(−0.0395/0.02585) = 0.2172
1.768 × exp(−0.0637/0.02585) = 0.1507
5.696 × exp(−0.0941/0.02585) = 0.1493
1 × exp(−0.0503/0.02585) = 0.143
1 × exp(−0.0532/0.02585) = 0.1279
The other 2845 orderings add 1.018.
Z = 4.949, so F = −kT ln Z = -0.0413 eV for the cell, or -0.69 meV/atom. The mean ΔE is 0.0480 eV, so S = ln Z + ⟨ΔE⟩/kT = 1.599 + 1.856 = 3.456 k for the cell, against ln 207900 = 12.245 k for a random arrangement.

At 900 K, kT = 0.07756 eV. For F1, the 10 largest terms g exp(−ΔE/kT), with ΔE in eV for the cell of 60 atoms above its lowest ordering, and g the number of arrangements that an ordering stands for:
286.8 × exp(−0.2789/0.07756) = 7.868
21.15 × exp(−0.1098/0.07756) = 5.134
15.43 × exp(−0.1266/0.07756) = 3.016
38.34 × exp(−0.2049/0.07756) = 2.731
19.86 × exp(−0.1547/0.07756) = 2.7
234.2 × exp(−0.3513/0.07756) = 2.526
4.926 × exp(−0.0529/0.07756) = 2.492
5.696 × exp(−0.0941/0.07756) = 1.692
92.11 × exp(−0.3311/0.07756) = 1.289
441.4 × exp(−0.4644/0.07756) = 1.107
The other 2845 orderings add 51.94.
Z = 82.49, so F = −kT ln Z = -0.3422 eV for the cell, or -5.70 meV/atom. The mean ΔE is 0.2230 eV, so S = ln Z + ⟨ΔE⟩/kT = 4.413 + 2.875 = 7.288 k for the cell, against ln 207900 = 12.245 k for a random arrangement.

For F1 against temperature: the mean energy and the free energy of the arrangements (meV/atom above the lowest state, without vibrations), their entropy and heat capacity (k per atom), the lowest ordering's share, and the Warren–Cowley parameters of nearest shared sites (K-Ag, K-Hg, K-Tl, Ag-Hg, Ag-Tl, Hg-Tl), which are negative where unlike neighbours are commoner than by chance. Where the atoms' sizes differ much, that shell can miss the longer bonds, and since the parameters are normalised by the overall composition they can then pass their usual bounds. An ordering's symmetry copies count as arrangements here. A random arrangement's entropy is 0.204 k per atom.
100 K: E 0.0, F -0.1, S 0.014, C 0.010, lowest 51%, α 0.99 0.99 0.98 -1.51 -1.01 0.02; 1.1% has left the framework
200 K: E +0.3, F -0.3, S 0.034, C 0.050, lowest 36%, α 0.96 0.87 0.74 -1.41 -1.05 0.22; 8.3% has left the framework; 13% rests on samples worth 2 independent ones
300 K: E +0.8, F -0.7, S 0.058, C 0.063, lowest 20%, α 0.91 0.71 0.45 -1.29 -1.04 0.37; 14% has left the framework; 31% rests on samples worth 4 independent ones
450 K: E +1.6, F -1.6, S 0.083, C 0.062, lowest 8.3%, α 0.79 0.57 0.23 -1.12 -0.96 0.40; 18% has left the framework; 48% rests on samples worth 8 independent ones
600 K: E +2.4, F -2.8, S 0.101, C 0.058, lowest 3.9%, α 0.65 0.50 0.15 -0.95 -0.84 0.35; 20% has left the framework; 56% rests on samples worth 13 independent ones
750 K: E +3.1, F -4.2, S 0.113, C 0.051, lowest 2.0%, α 0.52 0.46 0.12 -0.81 -0.74 0.31; 20% has left the framework; 62% rests on samples worth 18 independent ones
900 K: E +3.7, F -5.7, S 0.121, C 0.045, lowest 1.2%, α 0.41 0.44 0.10 -0.70 -0.67 0.28; 19% has left the framework; 66% rests on samples worth 21 independent ones
1050 K: E +4.3, F -7.3, S 0.128, C 0.041, lowest 0.8%, α 0.32 0.43 0.08 -0.60 -0.62 0.26; 18% has left the framework; 69% rests on samples worth 24 independent ones
1200 K: E +4.8, F -9.0, S 0.133, C 0.038, lowest 0.5%, α 0.24 0.42 0.06 -0.52 -0.59 0.26; 17% has left the framework; 72% rests on samples worth 27 independent ones
1500 K: E +5.7, F -12.6, S 0.141, C 0.033, lowest 0.3%, α 0.14 0.41 0.01 -0.39 -0.54 0.25; 15% has left the framework; 76% rests on samples worth 33 independent ones
1800 K: E +6.5, F -16.3, S 0.147, C 0.030, lowest 0.2%, α 0.06 0.39 -0.02 -0.29 -0.52 0.25; 14% has left the framework; 79% rests on samples worth 39 independent ones

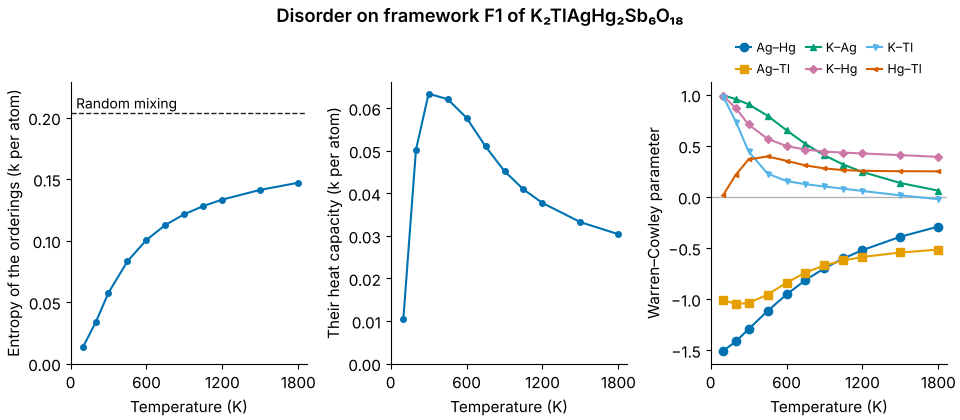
The orderings of framework F1 in equilibrium, without vibrations. Their entropy is 0.058 k per atom at 300 K and 0.121 at 900 K, against 0.204 for random mixing. A negative Warren–Cowley parameter means that unlike neighbours are commoner than by chance; up to 20% of the weight is on orderings that left the framework.

The lowest ordering of F1:
P1; a 7.335, b 10.320, c 12.665, α 114.0, β 106.8, γ 90.1
K 0.237 0.094 0.475
K 0.954 0.806 0.327
K 0.766 0.619 0.530
K 0.623 0.478 0.673
Tl 0.503 0.728 0.321
Tl 0.187 0.405 0.685
Ag 0.582 0.437 0.161
Ag 0.716 0.139 0.009
Hg 0.482 0.297 0.904
Hg 0.326 0.169 0.008
Hg 0.053 0.027 0.116
Hg 0.935 0.917 0.883
Sb 0.905 0.288 0.834
Sb 0.068 0.456 0.165
Sb 0.228 0.629 0.000
Sb 0.734 0.627 0.001
Sb 0.568 0.954 0.166
Sb 0.740 0.123 0.500
Sb 0.904 0.290 0.334
Sb 0.410 0.293 0.335
Sb 0.239 0.623 0.500
Sb 0.402 0.788 0.833
Sb 0.568 0.956 0.666
Sb 0.076 0.959 0.666
O 0.980 0.693 0.999
O 0.988 0.297 0.000
O 0.848 0.559 0.129
O 0.111 0.436 0.873
O 0.714 0.425 0.872
O 0.242 0.562 0.127
O 0.480 0.557 0.999
O 0.477 0.944 0.000
O 0.615 0.685 0.871
O 0.353 0.816 0.136
O 0.745 0.815 0.130
O 0.219 0.679 0.864
O 0.658 0.366 0.334
O 0.654 0.971 0.333
O 0.528 0.231 0.464
O 0.781 0.101 0.202
O 0.399 0.105 0.200
O 0.918 0.227 0.462
O 0.149 0.207 0.317
O 0.165 0.609 0.332
O 0.285 0.348 0.201
O 0.034 0.475 0.465
O 0.415 0.478 0.464
O 0.895 0.350 0.204
O 0.323 0.030 0.665
O 0.323 0.637 0.666
O 0.195 0.900 0.797
O 0.456 0.764 0.537
O 0.062 0.767 0.535
O 0.579 0.899 0.798
O 0.830 0.891 0.682
O 0.832 0.277 0.667
O 0.950 0.014 0.535
O 0.689 0.146 0.794
O 0.082 0.146 0.797
O 0.569 0.009 0.534
K has 6 O at 2.56–2.78 Å; Tl has 5 or 6 O at 2.49–2.97 Å (uncounted ones from 3.06); Ag has 6 O at 2.47–2.82 Å; Hg has 3 or 6 O at 2.33–2.87 Å (uncounted ones from 2.97); Sb has 6 O at 1.94–2.03 Å.
Volume 13.85 Å³/atom. Energy 0.0 meV/atom.

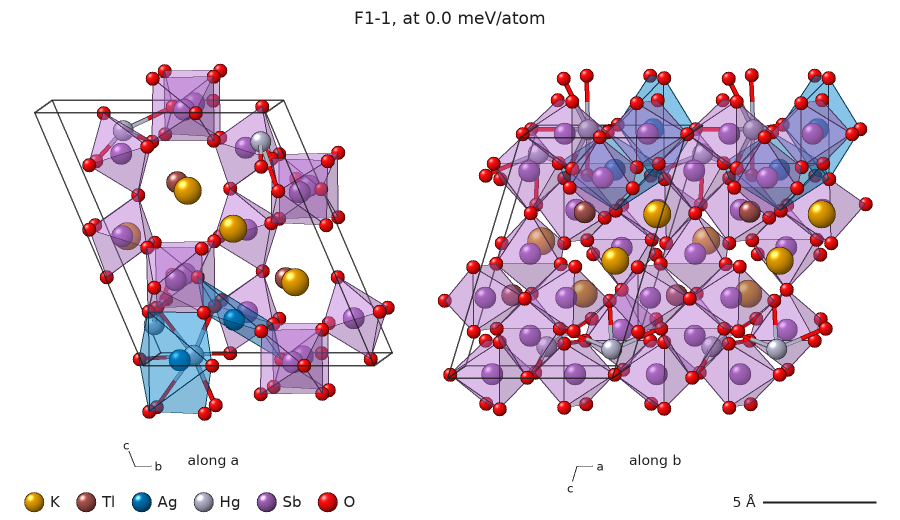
F1-1, at 0.0 meV/atom, seen along a (left) and along b (right), with its conventional cell outlined. Polyhedra are drawn round Ag and Sb, and the bonds of K and Tl are left out.

The special quasirandom structure of F1, relaxed:
P1; a 7.291, b 10.402, c 12.650, α 114.1, β 106.6, γ 90.3
K 0.409 0.292 0.825
K 0.936 0.804 0.334
K 0.390 0.803 0.331
K 0.153 0.424 0.661
Tl 0.616 0.525 0.240
Tl 0.616 0.172 0.018
Ag 0.251 0.118 0.492
Ag 0.067 0.960 0.150
Hg 0.123 0.110 0.019
Hg 0.892 0.870 0.898
Hg 0.843 0.638 0.589
Hg 0.732 0.512 0.700
Sb 0.910 0.286 0.829
Sb 0.079 0.456 0.164
Sb 0.245 0.621 0.996
Sb 0.746 0.625 0.999
Sb 0.578 0.952 0.163
Sb 0.744 0.122 0.497
Sb 0.916 0.283 0.331
Sb 0.414 0.285 0.332
Sb 0.251 0.618 0.496
Sb 0.402 0.787 0.828
Sb 0.572 0.957 0.662
Sb 0.076 0.957 0.666
O 0.997 0.693 0.998
O 0.979 0.304 0.996
O 0.864 0.559 0.124
O 0.123 0.431 0.869
O 0.734 0.440 0.854
O 0.256 0.560 0.126
O 0.497 0.553 0.996
O 0.491 0.937 0.996
O 0.639 0.697 0.872
O 0.362 0.811 0.126
O 0.763 0.815 0.129
O 0.236 0.673 0.862
O 0.664 0.349 0.328
O 0.662 0.969 0.330
O 0.531 0.231 0.465
O 0.788 0.098 0.193
O 0.402 0.096 0.201
O 0.930 0.219 0.458
O 0.163 0.207 0.329
O 0.160 0.607 0.330
O 0.283 0.332 0.189
O 0.039 0.472 0.462
O 0.422 0.477 0.450
O 0.905 0.350 0.204
O 0.319 0.025 0.656
O 0.341 0.633 0.663
O 0.191 0.891 0.791
O 0.451 0.769 0.532
O 0.054 0.755 0.538
O 0.579 0.902 0.795
O 0.823 0.888 0.665
O 0.839 0.275 0.663
O 0.958 0.016 0.536
O 0.693 0.148 0.791
O 0.089 0.145 0.800
O 0.561 0.020 0.534
K has 6 O at 2.56–2.77 Å; Tl has 3 or 5 O at 2.48–2.89 Å (uncounted ones from 2.99); Ag has 6 O at 2.49–2.68 Å; Hg has 3 O at 2.34–2.66 Å; Sb has 6 O at 1.94–2.04 Å.
Volume 13.85 Å³/atom. Energy +8.2 meV/atom.

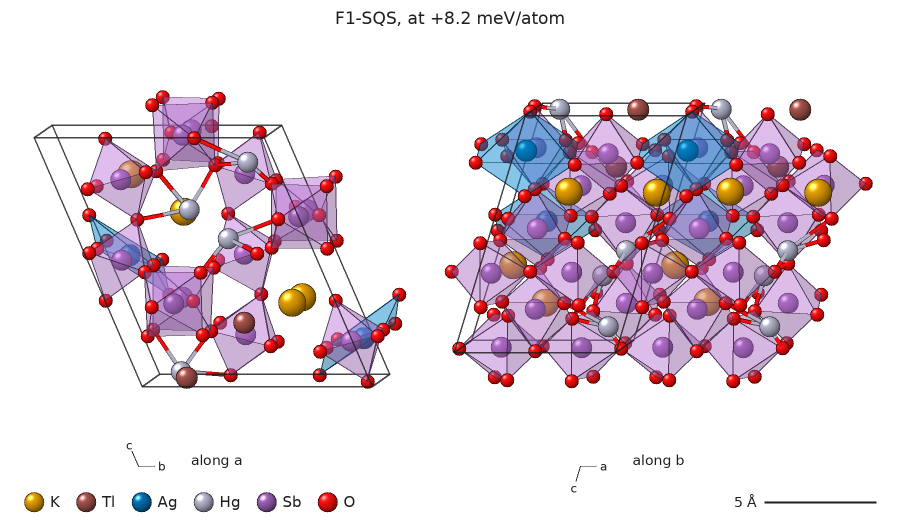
F1-SQS, at +8.2 meV/atom, seen along a (left) and along b (right), with its conventional cell outlined. Polyhedra are drawn round Ag and Sb, and the bonds of K and Tl are left out.

## Framework F2

Framework F2 was taken from state S2815. In its cell of 60 atoms, K, Ag, Hg and Tl share sites, which gives 207900 arrangements. With the shared sites taken as alike it has space group Pmma, and 16 symmetry operations map the cell on itself. 1431 distinct ones were relaxed. A lattice cluster expansion proposed most of them, by importance sampling, but every energy is the potential's own.

At 300 K, kT = 0.02585 eV. For F2, the 10 largest terms g exp(−ΔE/kT), with ΔE in eV for the cell of 60 atoms above its lowest ordering, and g the number of arrangements that an ordering stands for:
147.9 × exp(−0.0847/0.02585) = 5.582
4 × exp(−0.0000/0.02585) = 4
319.2 × exp(−0.1177/0.02585) = 3.369
4 × exp(−0.0091/0.02585) = 2.817
298 × exp(−0.1234/0.02585) = 2.523
341.6 × exp(−0.1453/0.02585) = 1.24
40.17 × exp(−0.1003/0.02585) = 0.8311
152.9 × exp(−0.1384/0.02585) = 0.7228
4 × exp(−0.0473/0.02585) = 0.6424
4 × exp(−0.0502/0.02585) = 0.5747
The other 1421 orderings add 7.698.
Z = 30, so F = −kT ln Z = -0.0879 eV for the cell, or -1.47 meV/atom. The mean ΔE is 0.0786 eV, so S = ln Z + ⟨ΔE⟩/kT = 3.401 + 3.039 = 6.440 k for the cell, against ln 207900 = 12.245 k for a random arrangement.

At 900 K, kT = 0.07756 eV. For F2, the 10 largest terms g exp(−ΔE/kT), with ΔE in eV for the cell of 60 atoms above its lowest ordering, and g the number of arrangements that an ordering stands for:
1583 × exp(−0.2400/0.07756) = 71.7
319.2 × exp(−0.1177/0.07756) = 70.02
298 × exp(−0.1234/0.07756) = 60.73
341.6 × exp(−0.1453/0.07756) = 52.49
147.9 × exp(−0.0847/0.07756) = 49.62
152.9 × exp(−0.1384/0.07756) = 25.66
266 × exp(−0.1851/0.07756) = 24.45
518.9 × exp(−0.2479/0.07756) = 21.24
228 × exp(−0.1960/0.07756) = 18.21
569.4 × exp(−0.2690/0.07756) = 17.75
The other 1421 orderings add 362.7.
Z = 774.6, so F = −kT ln Z = -0.5159 eV for the cell, or -8.60 meV/atom. The mean ΔE is 0.2209 eV, so S = ln Z + ⟨ΔE⟩/kT = 6.652 + 2.848 = 9.500 k for the cell, against ln 207900 = 12.245 k for a random arrangement.

For F2 against temperature: the mean energy and the free energy of the arrangements (meV/atom above the lowest state, without vibrations), their entropy and heat capacity (k per atom), the lowest ordering's share, and the Warren–Cowley parameters of nearest shared sites (K-Ag, K-Hg, K-Tl, Ag-Hg, Ag-Tl, Hg-Tl), which are negative where unlike neighbours are commoner than by chance. Where the atoms' sizes differ much, that shell can miss the longer bonds, and since the parameters are normalised by the overall composition they can then pass their usual bounds. An ordering's symmetry copies count as arrangements here. A random arrangement's entropy is 0.204 k per atom.
100 K: E +166.4, F +166.1, S 0.034, C 0.014, lowest 73%, α -0.07 -0.09 -0.25 0.24 0.63 0.43
200 K: E +166.9, F +165.7, S 0.072, C 0.100, lowest 39%, α -0.08 -0.11 -0.30 0.12 0.57 0.40; 20% rests on samples worth 3 independent ones
300 K: E +167.7, F +164.9, S 0.107, C 0.065, lowest 13%, α -0.06 -0.15 -0.34 0.01 0.47 0.34; 52% rests on samples worth 5 independent ones
450 K: E +168.3, F +163.4, S 0.128, C 0.042, lowest 3.8%, α -0.06 -0.18 -0.35 -0.05 0.39 0.28; 74% rests on samples worth 8 independent ones
600 K: E +168.9, F +161.6, S 0.140, C 0.044, lowest 1.6%, α -0.08 -0.19 -0.34 -0.08 0.31 0.24; 82% rests on samples worth 11 independent ones
750 K: E +169.4, F +159.8, S 0.150, C 0.047, lowest 0.9%, α -0.10 -0.19 -0.31 -0.09 0.24 0.21; 87% rests on samples worth 16 independent ones
900 K: E +170.0, F +157.8, S 0.158, C 0.047, lowest 0.5%, α -0.11 -0.18 -0.28 -0.09 0.17 0.18; 90% rests on samples worth 21 independent ones
1050 K: E +170.6, F +155.7, S 0.165, C 0.044, lowest 0.3%, α -0.12 -0.17 -0.26 -0.09 0.11 0.16; 92% rests on samples worth 28 independent ones
1200 K: E +171.2, F +153.5, S 0.171, C 0.041, lowest 0.2%, α -0.12 -0.17 -0.24 -0.09 0.07 0.14; 93% rests on samples worth 36 independent ones
1500 K: E +172.2, F +149.0, S 0.179, C 0.034, lowest 0.1%, α -0.11 -0.15 -0.20 -0.09 0.01 0.11; 95% rests on samples worth 56 independent ones
1800 K: E +172.9, F +144.2, S 0.185, C 0.027, lowest 0.1%, α -0.11 -0.13 -0.18 -0.09 -0.03 0.09; 96% rests on samples worth 78 independent ones

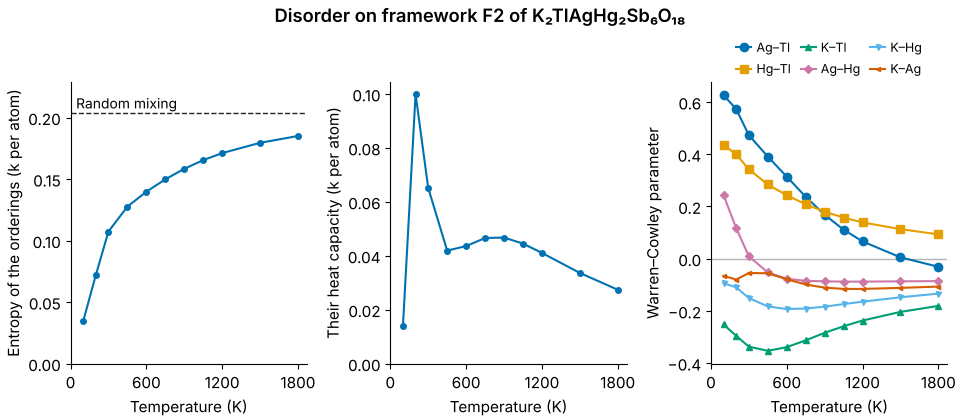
The orderings of framework F2 in equilibrium, without vibrations. Their entropy is 0.107 k per atom at 300 K and 0.158 at 900 K, against 0.204 for random mixing. A negative Warren–Cowley parameter means that unlike neighbours are commoner than by chance.

The lowest ordering of F2:
Pmm2; a 7.933, b 7.948, c 11.977, α 90.0, β 90.0, γ 90.0
K 1d 0.500 0.500 0.672
K 1c 0.500 0.000 0.680
K 1d 0.500 0.500 0.003
K 1a 0.000 0.000 0.325
Tl 1b 0.000 0.500 0.665
Tl 1a 0.000 0.000 0.670
Ag 1c 0.500 0.000 0.993
Ag 1a 0.000 0.000 0.992
Hg 1c 0.500 0.000 0.337
Hg 1d 0.500 0.500 0.340
Hg 1b 0.000 0.500 0.336
Hg 1b 0.000 0.500 0.995
Sb 4i 0.250 0.748 0.837
Sb 4i 0.252 0.247 0.166
Sb 4i 0.253 0.246 0.499
O 2h 0.500 0.304 0.491
O 4i 0.262 0.749 0.666
O 2h 0.500 0.766 0.853
O 4i 0.287 0.795 0.327
O 2e 0.296 0.000 0.503
O 4i 0.212 0.703 0.008
O 2f 0.298 0.500 0.200
O 2f 0.218 0.500 0.465
O 2h 0.500 0.211 0.140
O 2e 0.237 0.000 0.852
O 2f 0.266 0.500 0.829
O 2e 0.206 0.000 0.141
O 2g 0.000 0.226 0.484
O 2g 0.000 0.732 0.831
O 2g 0.000 0.296 0.198
K has 10 or 12 O at 2.62–3.03 Å; Tl has 12 O at 2.71–3.09 Å; Ag has 6 or 10 O at 2.42–2.91 Å (uncounted ones from 2.93); Hg has 4 or 6 O at 2.31–2.69 Å; Sb has 6 O at 1.97–2.10 Å.
Volume 12.59 Å³/atom. Energy +166.4 meV/atom.

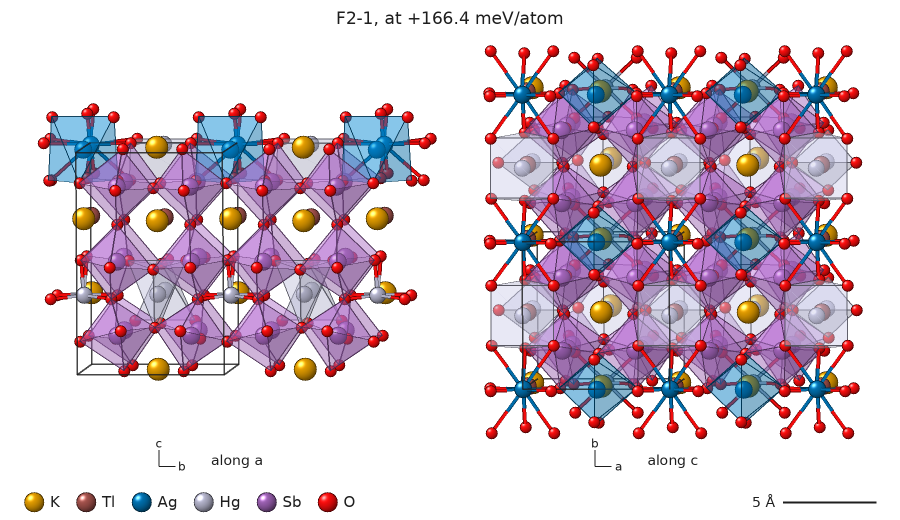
F2-1, at +166.4 meV/atom, seen along a (left) and along c (right), with its conventional cell outlined. Polyhedra are drawn round Ag, Hg and Sb where four to nine neighbours enclose it, and the bonds of K and Tl are left out.

The special quasirandom structure of F2, relaxed:
Pm; a 7.918, b 7.956, c 11.991, α 90.0, β 90.0, γ 90.0
K 1a 0.501 0.000 0.330
K 1a 0.999 0.000 0.994
K 1b 0.504 0.500 0.003
K 1b 0.997 0.500 0.003
Tl 1b 0.494 0.500 0.666
Tl 1b 0.001 0.500 0.668
Ag 1a 0.505 0.000 0.995
Ag 1a 0.005 0.000 0.675
Hg 1a 0.001 0.000 0.333
Hg 1a 0.496 0.000 0.674
Hg 1b 0.001 0.500 0.332
Hg 1b 0.500 0.500 0.332
Sb 2c 0.751 0.244 0.166
Sb 2c 0.253 0.250 0.838
Sb 2c 0.747 0.252 0.833
Sb 2c 0.251 0.242 0.500
Sb 2c 0.753 0.243 0.499
Sb 2c 0.247 0.244 0.167
O 1a 0.313 0.000 0.509
O 2c 0.786 0.207 0.333
O 1a 0.702 0.000 0.151
O 2c 0.730 0.259 0.663
O 2c 0.277 0.225 0.668
O 2c 0.215 0.208 0.332
O 1a 0.691 0.000 0.519
O 2c 0.506 0.293 0.467
O 2c 0.748 0.258 0.001
O 2c 0.251 0.275 0.005
O 2c 0.000 0.221 0.827
O 1a 0.294 0.000 0.148
O 2c 0.000 0.195 0.513
O 1a 0.285 0.000 0.850
O 2c 0.497 0.295 0.192
O 2c 0.999 0.210 0.161
O 1a 0.708 0.000 0.819
O 2c 0.500 0.273 0.840
O 1b 0.217 0.500 0.474
O 1b 0.784 0.500 0.191
O 1b 0.799 0.500 0.466
O 1b 0.205 0.500 0.199
O 1b 0.227 0.500 0.830
O 1b 0.774 0.500 0.834
K has 11 or 12 O at 2.61–3.16 Å; Tl has 11 or 12 O at 2.64–3.17 Å; Ag has 7 or 8 O at 2.44–2.91 Å (uncounted ones from 2.97); Hg has 4 or 8 O at 2.27–2.77 Å (uncounted ones from 2.81); Sb has 6 O at 1.96–2.11 Å.
Volume 12.59 Å³/atom. Energy +174.6 meV/atom.

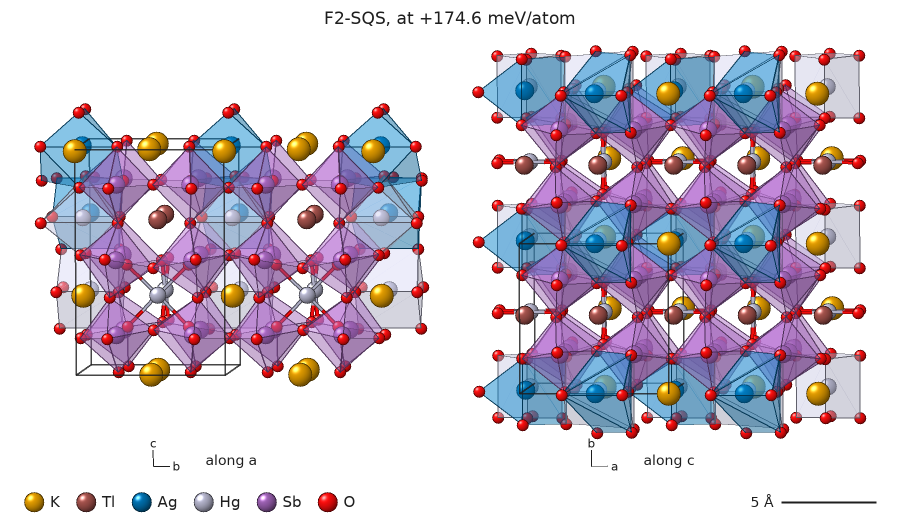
F2-SQS, at +174.6 meV/atom, seen along a (left) and along c (right), with its conventional cell outlined. Polyhedra are drawn round Ag, Hg and Sb where four to nine neighbours enclose it, and the bonds of K and Tl are left out.

## Competing phases

482 phases of these elements were relaxed in the same potential. They are known or predicted structures, some with an element swapped. The lowest mixture of them with the composition K2TlAgHg2Sb6O18, by shares of the atoms, with formation energies in eV per atom:
0.2750 of Hg2Sb2O7 (Fd-3m), -1.2410
0.2708 of KSbO3 (Pn-3), -1.8356
0.1667 of TlSbO3 (R-3), -1.3901
0.2375 of KSb5O13 (Cmcm), -1.6241
0.0278 of Ag7Hg3 (C2/m), -0.0466
0.0222 of Ag5Hg3 (Cmmm), -0.0445
The mixture's formation energy is -1.4581 and that of the lowest state of K2TlAgHg2Sb6O18 is -1.4463 eV per atom, so the crystal lies 11.8 meV/atom above the mixture at 0 K, without zero-point energy. At 0 K in this potential, K2TlAgHg2Sb6O18 is unstable against decomposition into Hg2Sb2O7, KSbO3, TlSbO3, KSb5O13, Ag7Hg3 and Ag5Hg3. A competing phase that the list lacks would raise that height.

Other phases, with the space group that each started in, its formation energy in eV per atom and its height in meV per atom above that mixture's plane:
Ag8Hg3 (C2/m) -0.047, 0
Ag3Hg (Pm-3m) -0.046, +2
Ag3Hg (I4/mmm) -0.046, +2
K2Sb4O11 (C2/m) -1.714, +3
Ag2Hg (Cmcm) -0.042, +3
Ag5Hg8 (I-43m) -0.033, +4
Ag3Hg (P63/mmc) -0.044, +4
KSbO3 (R-3) -1.830, +6
K2AgSb3O9 (Pn-3) -1.626, +9
Ag5Hg2 (C2/c) -0.038, +9
K3Sb5O14 (Pba2) -1.735, +9
Ag2Hg5 (P4/mbm) -0.023, +12
Ag4Hg (I4/m) -0.038, +12
HgSbO3 (P-31m) -1.213, +14
SbO2 (C2/c) -1.560, +16
HgSb2O6 (P-31m) -1.344, +17
Ag5Hg (Cmmm) -0.031, +19
Ag13Hg3 (Amm2) -0.029, +21
KSbO3 (Fd-3m) -1.815, +21
SbO2 (Pna21) -1.556, +21
SbO2 (Pnna) -1.556, +21
Hg (P-1) -0.001, +26
TlSb5O13 (Cmcm) -1.479, +28
Ag7Hg (Fm-3m) -0.023, +29
AgHg12 (Im-3) 0.001, +30
Ag13Hg2 (P-1) -0.022, +30
Ag8Hg (I4/mmm) -0.021, +31
AgHg2 (I4/mcm) 0.002, +38
AgHg3 (Immm) 0.007, +40
Hg (I4/mmm) 0.015, +41
Ag2Hg (P-3m1) -0.004, +41
AgHg4 (C2/m) 0.010, +43
Hg (P6/mmm) 0.016, +43
AgSb5O13 (Cmcm) -1.422, +44
AgSbO3 (Fd-3m) -1.188, +45
AgHg6 (Cmcm) 0.015, +45
TlSb2O6 (P-31m) -1.406, +46
Hg (R-3m) 0.021, +47
AgHg8 (I4/mmm) 0.020, +49
Ag6Hg5 (P63/mcm) 0.010, +52
Ag (Fm-3m) 0.000, +55
Ag (P63/mmc) 0.001, +57
AgSbO3 (C2/m) -1.174, +59
Ag (P63/mmc) 0.004, +60
AgSbO3 (R-3) -1.171, +62
Sb2O5 (C2/c) -1.472, +77
TlHg15 (P4/mmm) 0.006, +84
AgSbO3 (C2) -1.145, +88
Ag7Sb9O25 (R3m) -1.195, +89
TlHg15 (P-6m2) 0.012, +89
TlHg11 (Immm) 0.002, +96
HgSb2O6 (P42/mnm) -1.264, +97
TlHg11 (P6/mmm) 0.004, +98
TlHg10 (C2/m) -0.001, +99
TlSbO4 (P21/c) -1.286, +102
Sb6O13 (P21/m) -1.457, +110
Sb6O13 (Imm2) -1.457, +110
TlSb2O6 (P-31m) -1.341, +110
TlSbO4 (P21/c) -1.276, +112
TlHg8 (I4/mmm) -0.003, +114
TlHg7 (Fm-3m) 0.000, +128
Tl2Hg17 (R-3m) 0.017, +129
Sb4O7 (P-1) -1.462, +133
KHg18 (P1) -0.053, +133
Tl2Sb3O9 (Pn-3) -1.284, +145
TlHg5 (Pmmn) -0.006, +157
KHg17 (C2/m) -0.038, +158
TlSbO4 (Cmmm) -1.224, +164
Sb2O3 (Fd-3m) -1.452, +164
TlAg8 (I4/mmm) 0.026, +168
Tl2Hg13 (R-3m) 0.034, +169
TlHg6 (P4/mmm) 0.027, +169
AgHg3SbO6 (R-3c) -0.773, +170
Sb2O3 (Pccn) -1.446, +171
KHg11 (Pm-3m) -0.106, +174
KSb5O8 (P-1) -1.529, +183
TlAg7 (Fm-3m) 0.033, +186
Ag3SbO4 (P4122) -0.769, +188
K2Sb2O5 (P1) -1.699, +188
Sb2O3 (P21/c) -1.424, +193
KSb3O5 (P21/c) -1.571, +194
Hg15Sb (P-6m2) 0.047, +195
AgSb2O6 (P21/c) -1.166, +197
Sb2O3 (P212121) -1.416, +200
AgSb2O6 (P42/mnm) -1.163, +201
KHg13 (Fm-3c) -0.043, +201
Tl2Hg7 (P-31m) -0.004, +204
Tl5SbO5 (Cmc21) -0.984, +205
TlHg3 (Pm-3m) -0.011, +219
TlHg3 (P63/mmc) -0.008, +222
TlSbO2 (C2/c) -1.161, +232
Tl3Hg8 (C2/m) -0.014, +235
Ag5HgSbO6 (P-31c) -0.575, +236
Tl3SbO7 (Cmcm) -1.049, +237
TlHg3 (C222) 0.007, +237
K2Hg17 (R-3m) -0.102, +245
K2Sb4O7 (C2/c) -1.576, +246
KSbO2 (C2/c) -1.688, +262
Tl3Hg7 (C2/m) -0.009, +262
KHg8 (I4/mmm) -0.096, +268
Ag8Sb (I4/mmm) 0.007, +275
HgO (Pnma) -0.424, +279
HgO (P21/m) -0.424, +279
HgO (P3221) -0.421, +281
HgO (P3121) -0.421, +281
TlHg2 (Immm) -0.017, +281
KSbO2 (Pbcm) -1.661, +289
Sb3O8 (P2/c) -1.245, +295
KHg7 (I4/mmm) -0.108, +298
KHg6 (Pnma) -0.159, +302
K3SbO4 (P-1) -1.784, +303
TlHgO (C2/m) -0.442, +307
Tl3Hg5 (P4/mmm) -0.015, +317
Ag13Sb2 (P-1) 0.007, +318
Tl3Hg5 (Cmmm) -0.009, +322
Tl2HgO2 (C2/m) -0.569, +325
Ag6SbO6 (P-31c) -0.489, +325
Ag3O (P-31m) -0.056, +331
Tl4Sb2O5 (Cm) -0.956, +336
Tl2Hg3 (I4/mmm) -0.014, +338
K3SbO4 (P2/c) -1.744, +343
K2Hg13 (R-3m) -0.080, +352
Tl5Hg7 (C2/m) -0.010, +356
Tl2HgO2 (P21/c) -0.533, +360
Tl3Hg4 (Immm) -0.013, +363
KAg12 (I4/mmm) 0.076, +363
Ag2HgO2 (P43212) -0.215, +364
K3Hg16 (P4/nnc) -0.138, +368
Tl2HgO (R3m) -0.402, +370
Tl2HgO4 (Fd-3m) -0.661, +371
KHg5 (P6/mmm) -0.162, +372
Tl2Hg3 (Cmce) 0.020, +372
Tl2O3 (Ia-3) -0.791, +373
Tl2Hg2O (I41/amd) -0.247, +376
Ag5Sb (Cmmm) 0.002, +377
Tl9Hg11 (Cm) -0.012, +381
Hg5Sb (Cmmm) 0.033, +384
TlAgO2 (R-3m) -0.527, +387
TlAgO2 (P63/mmc) -0.526, +387
Tl2O3 (R-3c) -0.774, +389
Tl2O3 (Pbca) -0.771, +393
Tl4Hg5 (P63/mcm) 0.005, +394
K4Sb2O5 (Pnma) -1.705, +396
Tl6Hg7 (R-3m) -0.003, +399
Tl4O3 (P21/m) -0.672, +400
K7Hg31 (P-6m2) -0.182, +404
Tl5Hg6 (C2/m) 0.016, +412
K4Sb2O5 (P-1) -1.684, +417
K4Sb2O5 (Cm) -1.681, +421
TlHg (Pm-3m) -0.010, +423
TlHg (R-3m) 0.003, +436
Ag2O (Pn-3m) -0.055, +441
Ag2O (Cmce) -0.055, +441
TlO (Aem2) -0.667, +443
K2Ag17 (R-3m) 0.072, +444
KHg4 (P4/mnc) -0.188, +447
K3Hg13 (Amm2) -0.148, +448
Ag4Sb (I4/m) 0.011, +450
Tl2O (R-3m) -0.569, +451
Tl2O (C2/m) -0.569, +451
K5Hg19 (I4/m) -0.204, +456
KHg4 (I4/mmm) -0.176, +459
Ag2O (Ibam) -0.036, +460
Ag11Sb3 (Amm2) 0.000, +467
K3Hg11 (Immm) -0.211, +468
KTlO2 (R-3m) -1.196, +471
Tl3HgO (Pnma) -0.314, +472
Tl8HgO4 (C2/m) -0.466, +478
Tl5Hg4 (P63/mcm) -0.001, +478
Tl2Ag5O6 (P-31m) -0.307, +480
Tl4Hg3 (C2/m) -0.009, +483
Tl6Hg5 (C2/m) 0.015, +485
K2Hg7 (P-3m1) -0.215, +488
Tl7Hg5 (C2/m) -0.013, +489
K3SbO3 (P213) -1.694, +494
Ag10Sb3 (P63/m) -0.003, +494
Tl3Hg2 (P4/mmm) -0.008, +507
K3SbO3 (I-43m) -1.677, +510
KTlHg4 (P6/mmm) -0.156, +513
Tl3Hg2 (P-3m1) 0.005, +520
K2Tl12O7 (P-3) -0.707, +525
Tl5Hg3 (P4/mmm) -0.008, +527
Ag3Sb (Pmmn) -0.003, +532
AgHgO2 (P21/c) -0.175, +535
AgHgO2 (P-1) -0.174, +536
K5SbO5 (C2/c) -1.661, +540
K4Hg13 (C2/m) -0.189, +553
Ag2O (P-3m1) 0.062, +558
KAg3O2 (Ibam) -0.439, +560
Tl7Hg4 (P-6m2) 0.015, +560
Tl2Hg (Cmcm) -0.006, +563
K2HgO2 (I4/mmm) -1.207, +577
KHg3 (P63/mmc) -0.199, +588
K2TlHg6 (P-3m1) -0.203, +590
Tl7Hg3 (C2/m) -0.002, +594
K5SbO5 (C2) -1.601, +600
Tl5Hg2 (C2/m) -0.008, +601
KHg3 (I4/mmm) -0.185, +602
Tl5Hg2 (C2/c) -0.001, +607
Tl8Hg3 (C2/m) -0.007, +612
KHg3 (Pm-3m) -0.175, +612
KAg5 (P6/mmm) 0.063, +620
K3Hg8 (C2/m) -0.225, +631
Tl3Hg (Pm-3m) 0.004, +641
Ag4O3 (I41/amd) 0.021, +643
Tl4O (P-3m1) -0.294, +654
Tl7Hg2 (P-3m1) -0.003, +657
KAgO (I4/mmm) -0.844, +657
Ag4O3 (P4/mmm) 0.040, +663
Tl4Hg (I4/m) -0.006, +672
K2Hg5 (C2/m) -0.221, +674
Tl13Hg3 (Amm2) -0.002, +686
Tl5Hg (Cmmm) -0.004, +702
Tl5Hg (P4/mmm) -0.003, +702
KTlO (C2/m) -1.059, +704
Tl17Hg3 (Cm) -0.003, +716
AgO (P21/c) 0.000, +717
K4Hg9 (C2/m) -0.243, +719
AgO (I41/a) 0.003, +720
Tl6Hg (R-3) 0.000, +724
Tl13Hg2 (P-1) -0.003, +729
Tl8Hg (I4/mmm) -0.001, +750
KAg6Sb2 (P4/mmm) -0.066, +750
K3Hg7 (Immm) -0.182, +757
AgO (C2/c) 0.040, +757
AgO (Cccm) 0.040, +757
Tl9Hg (P4/mmm) -0.002, +758
K3TlO3 (P21/c) -1.262, +764
Tl11Hg (Immm) -0.001, +772
K3TlO3 (C2/m) -1.252, +774
KAgO2 (Pmmm) -0.695, +775
KHg2 (Imma) -0.264, +777
KAgO2 (C2/m) -0.686, +784
KAgO2 (P21/c) -0.686, +785
KAgO2 (Cmcm) -0.683, +788
Tl15Hg (P4/mmm) 0.000, +790
KHg2 (P6/mmm) -0.246, +794
K2Ag7 (R-3m) 0.069, +794
K7SbO6 (P-1) -1.472, +794
Tl6Hg2Sb (P-62m) 0.009, +795
K4Ag3O6 (C2/m) -0.780, +813
K7SbO6 (R3) -1.449, +817
K3Ag2O4 (Cmcm) -0.829, +819
K5Tl2O5 (C2/m) -1.162, +831
Tl (P63/mmc) 0.000, +841
Tl (Im-3m) 0.000, +841
Tl (Fm-3m) 0.002, +843
Tl (P63/mmc) 0.003, +844
K7Ag3O8 (P1) -0.951, +865
KAg4Sb2 (R-3m) -0.148, +886
K5TlO4 (Pbca) -1.277, +893
K3AgO3 (P21/c) -1.016, +898
Ag3O4 (P21/c) 0.097, +909
Tl15Sb (P-6m2) 0.004, +916
K3Hg5 (Cmcm) -0.251, +917
K4Sb2O3 (P63mc) -1.341, +920
TlHgSb (Pnma) -0.012, +935
K3AgO2 (P212121) -1.056, +947
K3Hg5 (Fdd2) -0.219, +948
Tl12Sb (Im-3) 0.021, +949
KAg3 (R-3m) 0.149, +958
Tl2Hg3Sb3 (C2/m) -0.002, +958
Tl8Sb (I4/mmm) 0.001, +968
K3AgO2 (Ibam) -1.034, +970
Ag2O3 (Fdd2) 0.132, +982
Tl2AgSb (R3m) 0.055, +982
Tl7Sb (I4/mmm) 0.000, +982
Tl13Sb2 (P-1) 0.003, +995
K3TlO2 (Pnma) -1.135, +999
K2Hg3 (C2/m) -0.244, +999
KTl11 (P6/mmm) -0.022, +1004
KO (Cmce) -1.216, +1008
KO (Immm) -1.215, +1008
KTl12 (I4/mmm) -0.004, +1009
K2Hg3 (Immm) -0.234, +1009
HgSb (Pbca) 0.014, +1014
Tl5Sb (Cmmm) -0.008, +1022
K6HgO4 (P63mc) -1.152, +1025
KO (P-62m) -1.196, +1028
TlAgSb (Pna21) 0.078, +1034
KO2 (Immm) -0.906, +1036
HgSb (R-3m) 0.037, +1037
KO2 (C2/m) -0.903, +1039
KO2 (I4/mmm) -0.903, +1039
KTl8 (I4/mmm) -0.048, +1040
KAg3Sb2 (C2/m) -0.150, +1047
KO2 (P21/c) -0.894, +1048
K5Hg7 (Pbcm) -0.241, +1053
K2O3 (I-43d) -0.999, +1056
Tl13Sb3 (Amm2) 0.009, +1063
Tl4Sb (C2/m) 0.003, +1070
KAg4Sb3 (P4/mmm) -0.081, +1070
K5Hg5O (Immm) -0.454, +1078
Tl7Sb2 (Im-3m) -0.011, +1082
K3Ag7 (Cmmm) 0.129, +1088
KTl7 (Fm-3m) -0.019, +1100
K3Hg4Sb2 (C2/m) -0.364, +1109
K3Hg4 (Immm) -0.221, +1109
KTlHg (Pnma) -0.203, +1109
KTlHg (C2/m) -0.201, +1111
Tl3Sb (P63/m) -0.007, +1117
Tl3Sb (P63/mmc) -0.005, +1119
Tl3Sb (Pm-3m) 0.002, +1126
KAg2 (P63/mmc) 0.081, +1141
KTl5 (Cmmm) -0.064, +1148
KAg2 (Fd-3m) 0.096, +1156
KO3 (I4/mcm) -0.628, +1173
K3AgHg3 (C2/m) -0.152, +1182
KO3 (Imm2) -0.613, +1188
K3TlAg5 (Imma) 0.044, +1190
K5Hg6 (Cmmm) -0.217, +1192
K5TlO3 (C2/m) -1.064, +1194
Tl5Sb2 (C2/c) 0.033, +1197
K3Tl13 (Amm2) -0.056, +1203
KAg2Sb2 (C2/m) -0.215, +1210
KAg2Sb2 (Cmcm) -0.211, +1214
K5Hg4O (I4/mmm) -0.460, +1222
K2TlAg3 (Pmma) 0.036, +1226
KTl4 (I4/mmm) -0.058, +1228
KO4 (Immm) -0.486, +1231
K3Tl11 (Immm) -0.087, +1231
Tl2Sb (C2/m) 0.013, +1232
Tl7Sb3 (P63mc) 0.052, +1233
K2Ag2Hg (Immm) -0.016, +1239
K2Tl7 (P-3m1) -0.090, +1246
KHgSb (P63/mmc) -0.431, +1258
K2O9 (P21/c) -0.427, +1259
K2Tl3Hg (Cm) -0.182, +1266
KTl3 (Cmcm) -0.114, +1284
Tl5Sb3 (Cmmm) 0.029, +1295
K3Ag3Sb2 (R-3m) -0.360, +1304
KTl3 (P63/mmc) -0.087, +1310
KTl3 (Fm-3m) -0.076, +1322
KTl3 (I4/mmm) -0.076, +1322
KHgSb (P4/nmm) -0.367, +1322
K2O (Fm-3m) -1.182, +1324
K2O (Pbca) -1.182, +1324
K2O (Immm) -1.182, +1324
KHg (P-1) -0.222, +1326
KO8 (P1) -0.234, +1333
KHg (Cmcm) -0.207, +1340
KO8 (Cm) -0.214, +1352
Tl3Sb2 (R-3c) 0.059, +1353
HgSb2 (P-3m1) 0.033, +1357
K2Ag3 (Immm) 0.098, +1358
Tl7Sb5 (Cm) 0.046, +1359
K2Ag3 (Cmce) 0.103, +1364
Tl4Sb3 (I4/mmm) 0.040, +1366
KO8 (C2) -0.200, +1367
KHg (Pm-3m) -0.178, +1370
KTl4Sb2 (Cmmm) -0.111, +1372
K3Tl7 (Cmcm) -0.137, +1372
O2 (C2/m) 0.000, +1379
K3HgO (P21/m) -0.741, +1381
O2 (P41212) 0.003, +1382
K3Tl8 (C2/m) -0.065, +1383
Tl5Sb4 (C2/m) 0.043, +1388
K2Tl5 (C2/m) -0.089, +1388
K49Tl108 (Pm-3) -0.145, +1392
K7Hg3O2 (Cmmm) -0.627, +1399
K4AgHg3 (Pmm2) -0.134, +1417
KTl2 (Imma) -0.154, +1430
TlSb (C2/m) 0.034, +1441
K3AgHg2 (Pnma) -0.099, +1453
KTl2Sb (Cmcm) -0.222, +1459
KTl3Sb2 (Immm) -0.121, +1469
K3AgO (Pm-3m) -0.632, +1496
K5Tl9 (P-62m) -0.139, +1497
K2AgHg (P21/m) -0.055, +1500
KTl2Sb (Fm-3m) -0.172, +1508
K6Hg5 (P63/m) -0.174, +1512
K7Hg4O (C2/m) -0.387, +1527
K7Ag3O2 (Cmmm) -0.499, +1534
K5Hg4 (C2/m) -0.180, +1537
K6Hg3O (C2/m) -0.442, +1545
K2AgHg (Fm-3m) 0.003, +1557
K5Ag6 (Cmmm) 0.159, +1584
K6Ag7 (R-3m) 0.140, +1586
K6HgO2 (P-31m) -0.766, +1589
K3Tl4Sb4 (Immm) -0.260, +1600
K4Hg3 (P-3) -0.164, +1600
K2AgSb (Cmcm) -0.437, +1604
K8Tl11 (R-3c) -0.155, +1624
K3Tl3Sb2 (Cmcm) -0.310, +1650
K7Hg5 (Cm) -0.150, +1651
K5Tl3O (Cmcm) -0.487, +1652
K2Tl3 (I4/mmm) -0.080, +1652
KAgSb3 (Cmcm) -0.145, +1664
K4HgO (Cmcm) -0.590, +1690
K3Hg2 (Immm) -0.160, +1691
KAg (R-3m) 0.138, +1700
K3Tl4 (R-3m) -0.060, +1736
K3Hg2 (P42/mnm) -0.114, +1738

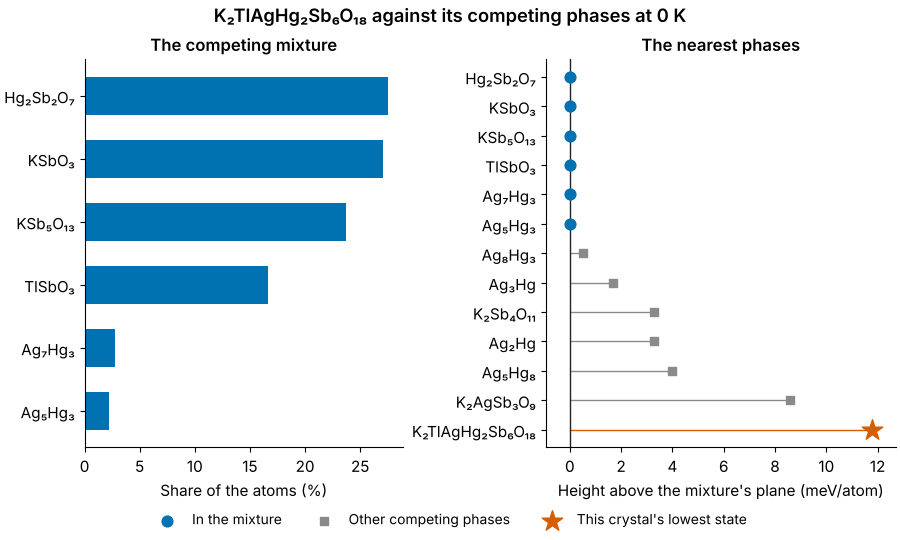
At 0 K the lowest state of K2TlAgHg2Sb6O18 lies 11.8 meV/atom above the lowest mixture of the competing phases that were tried, which by shares of the atoms is 27% Hg2Sb2O7, 27% KSbO3, 24% KSb5O13, 17% TlSbO3, 2.8% Ag7Hg3 and 2.2% Ag5Hg3. On the right, the lowest form of each nearby phase is set against a plane through the mixture's energies.

## The polymorphs against temperature

A polymorph is one ordered structure, or one framework with all its orderings, and states of nearly the same structure count as one. Its free energy is its static energy, with the free energy of its own orderings if it has any, plus harmonic vibrations, which for a framework are interpolated between those of up to three orderings. The symmetry copies of a framework's lowest ordering don't count as entropy in it, though some may remain where its symmetry wasn't found. Polymorphs don't mix: at each temperature the crystal takes the one of lowest free energy. The harmonic estimate flatters floppy frameworks, above all when hot, and knows nothing of melting. Orderings are worked out for only a few frameworks at most, so any other polymorph has no entropy of mixing, and its free energy is an upper bound.

The polymorphs in order of free energy at 300 K, with the space group (at a tolerance of its own, so it can differ from the other tables') and the volume in Å³/atom of the lowest state, and the energy in meV per atom above the products: static, and then the free energy at 100, 300, 600 and 900 K:
F1, P1, 13.85: +11.8; +10.1, +9.4, +8.3, +18.2 (orderings of one framework)
F1-3, P1, 13.86: +12.4; +10.8, +10.6, +11.6, +24.3 (vibrations borrowed from the most alike state)
F1-15, P1, 13.86: +13.4; +11.9, +11.7, +12.6, +25.3 (vibrations borrowed from the most alike state)
S33, P1, 13.90: +14.0; +12.4, +12.1, +12.5, +24.5
S167, P1, 13.84: +16.0; +14.7, +14.7, +15.7, +28.3
S175, P1, 13.93: +16.0; +14.7, +14.8, +16.0, +28.6
S349, P1, 13.82: +17.5; +15.7, +15.0, +14.9, +26.3
S375, P1, 13.90: +17.7; +16.0, +15.5, +15.7, +27.4
S294, P1, 13.84: +17.1; +15.7, +15.6, +16.4, +28.8
S398, P1, 13.81: +17.9; +16.1, +15.6, +15.7, +27.3
S409, P1, 13.88: +18.0; +16.3, +15.8, +16.0, +27.7
S350, P1, 13.91: +17.5; +16.1, +15.9, +16.7, +29.0
S456, P1, 13.83: +18.5; +16.7, +16.0, +15.9, +27.3
S340, P1, 13.93: +17.4; +16.0, +16.1, +17.1, +29.7
S477, P1, 13.92: +18.7; +17.0, +16.4, +16.6, +28.3
S533, P1, 13.88: +19.2; +17.4, +16.9, +17.0, +28.6
S932, P1, 16.86: +24.1; +22.7, +20.9, +19.8, +30.3

Would K2TlAgHg2Sb6O18 split into other compounds? At each temperature in K, its lowest polymorph, that polymorph's free energy in meV per atom above the products', so that it splits where this is positive, and the reaction:
0 (static): S1, +11.8; 24 K2TlAgHg2Sb6O18 → 18 Hg2Sb2O7 + 39 KSbO3 + 24 TlSbO3 + 9 KSb5O13 + 2 Ag7Hg3 + 2 Ag5Hg3
100: F1, +10.1; 24 K2TlAgHg2Sb6O18 → 18 Hg2Sb2O7 + 39 KSbO3 + 2 Ag7Hg3 + 2 Ag5Hg3 + 24 TlSbO3 + 9 KSb5O13
200: F1, +9.6; 12 K2TlAgHg2Sb6O18 → 9 Hg2Sb2O7 + 6 KSbO3 + Ag7Hg3 + Ag5Hg3 + 12 TlSbO3 + 9 K2Sb4O11
300: F1, +9.4; 164 K2TlAgHg2Sb6O18 → 123 Hg2Sb2O7 + 2 Ag5Hg8 + 82 KSbO3 + 22 Ag7Hg3 + 164 TlSbO3 + 123 K2Sb4O11
450: F1, +8.7; 28 K2TlAgHg2Sb6O18 → 21 Hg2Sb2O7 + 2 Hg + 14 KSbO3 + 4 Ag7Hg3 + 28 TlSbO3 + 21 K2Sb4O11
600: F1, +8.3; 9 K2TlAgHg2Sb6O18 → 6 Hg2Sb2O7 + 3 K2AgSb3O9 + 2 Ag3Hg + 9 TlSbO3 + 6 K2Sb4O11 + 4 Hg (gas)
750: F1, +13.0; 2 K2TlAgHg2Sb6O18 → Hg2Sb2O7 + AgSbO3 + K2AgSb3O9 + 2 TlSbO3 + K2Sb4O11 + 2 Hg (gas)
900: F1, +18.2; 2 K2TlAgHg2Sb6O18 → Hg2Sb2O7 + AgSbO3 + K2AgSb3O9 + 2 TlSbO3 + K2Sb4O11 + 2 Hg (gas)

In this potential, at 100 K K2TlAgHg2Sb6O18 is unstable, and would split into Ag5Hg3, Ag7Hg3, Hg2Sb2O7, KSb5O13, KSbO3 and TlSbO3; at 200 K it is unstable, and would split into Ag5Hg3, Ag7Hg3, Hg2Sb2O7, K2Sb4O11, KSbO3 and TlSbO3; at 300 K it is unstable, and would split into Ag5Hg8, Ag7Hg3, Hg2Sb2O7, K2Sb4O11, KSbO3 and TlSbO3; at 450 K it is unstable, and would split into Ag7Hg3, Hg, Hg2Sb2O7, K2Sb4O11, KSbO3 and TlSbO3; at 600 K it is unstable, and would split into Ag3Hg, Hg2Sb2O7, K2AgSb3O9, K2Sb4O11, TlSbO3 and Hg gas; at 750 and 900 K it is unstable, and would split into AgSbO3, Hg2Sb2O7, K2AgSb3O9, K2Sb4O11, TlSbO3 and Hg gas. The products are the lowest mixture of the competing phases at each temperature, as ordered harmonic solids or ideal gases at 1 bar. There are no liquids, so a temperature at which a gas appears is rough. They form no solid solutions, which flatters a hot crystal. Nothing here says how fast it would split. TlSbO3 had over 1% of imaginary modes in a small supercell, which were counted as real, so the products' free energy is rough.

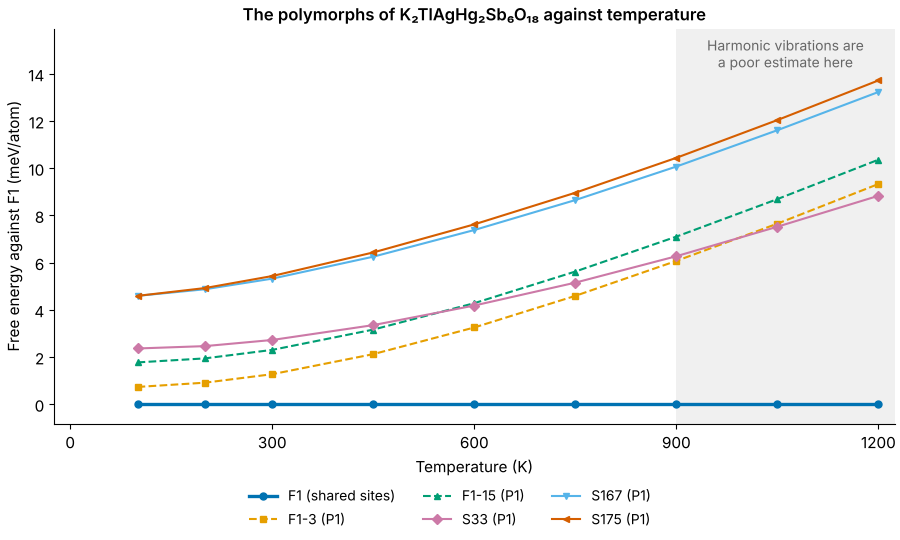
The free energies of the 6 polymorphs that come nearest to the lowest at some temperature up to 900 K, each with harmonic vibrations and any orderings of its own. The lowest is F1 from 100 to 900 K. The next is F1-3 at 300 K, 1.3 meV/atom higher, and F1-3 at 900 K, 6.1 meV/atom higher. Dashed lines are rough: F1-3 and F1-15 have a like state's vibrations.

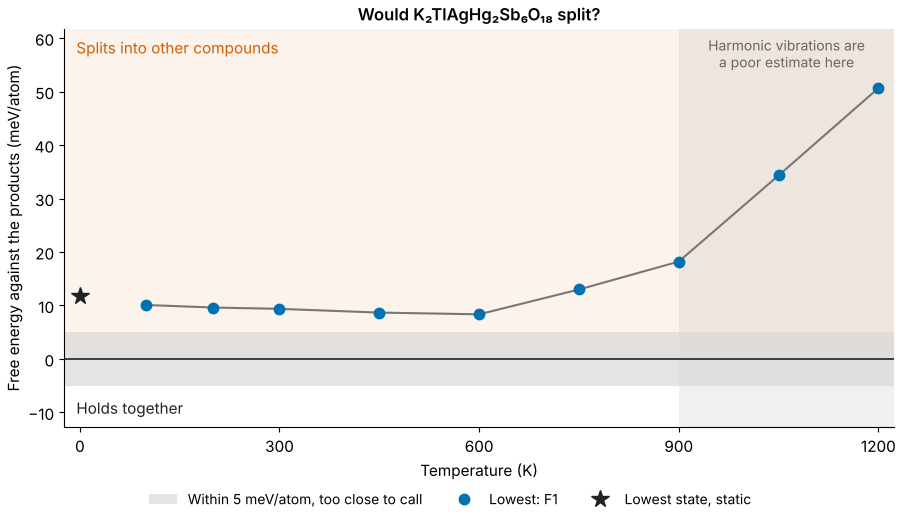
The free energy of the lowest polymorph against the lowest products at each temperature, in the learned potential with harmonic vibrations on both sides. It lies at +9.4 meV/atom at 300 K and +18.2 at 900 K. The products are Ag5Hg8, Ag7Hg3, Hg2Sb2O7, K2Sb4O11, KSbO3 and TlSbO3 at 300 K, and AgSbO3, Hg2Sb2O7, K2AgSb3O9, K2Sb4O11, TlSbO3 and Hg gas at 900 K. By 1200 K they are AgSbO3, K2Sb4O11, TlSbO3, Hg gas and O2 gas. They form no solid solutions, and nothing is allowed to melt.
